# The search for the structures of Th4Sc2Pd2O13

The nominal charges in Th4Sc2Pd2O13 are Th +4, Sc +3, Pd +2 and O -2. A search relaxed 11358 starts, in cells of up to 63 atoms, and found 1052 distinct states, numbered from the lowest. These energies come from the open learned potential PET-OMat (pet-omat-s v1.0.0), an open potential that learned PBE, not from DFT, and are for static structures at zero pressure. They are in meV per atom above the lowest state. A structure is given by its space group, its conventional cell in Å and degrees, and one atom of each site, with its Wyckoff position and fractional coordinates. Wave vectors and meshes refer to the primitive cell that was calculated, which isn't always the one printed. An atom's neighbours are those within 1.2 times the distance of its nearest, with each distance scaled by the two atoms' covalent radii, and any within the sum of those radii.

## The course of the search

Of the states, 4 lie within 5 meV/atom of the lowest, 4 within 10, 69 within 25, 265 within 50 and 598 within 100. After the first search, 3 more lineages each began from starts of their own, and then all were merged. Before the merger the first search ended at +18.9 meV/atom, and the others at +19.3, +11.8 and 0.0. No start reached the lowest state directly: it came from changing or reordering another, so a lower state may well exist. Within 50 meV/atom of it, starts reached 264 states, 112 of them only once and 24 twice. By the Chao1 estimate about 249 more in that range were missed.

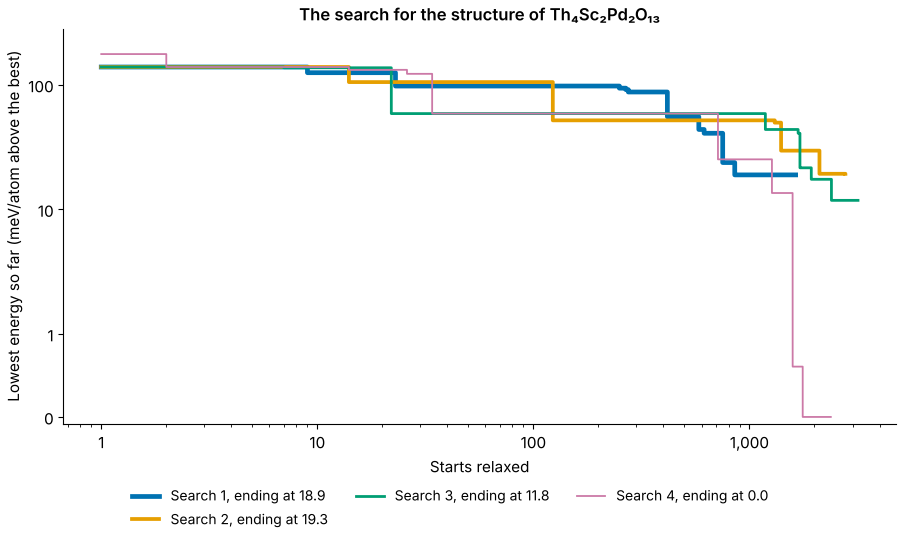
The lowest energy against the number of starts in 4 independent searches, which ended at 18.9, 19.3, 11.8 and 0.0 meV/atom above the lowest state. They were then merged, and 1,320 more starts, not shown, found nothing lower. The energy axis is linear up to 1 meV/atom and logarithmic above.

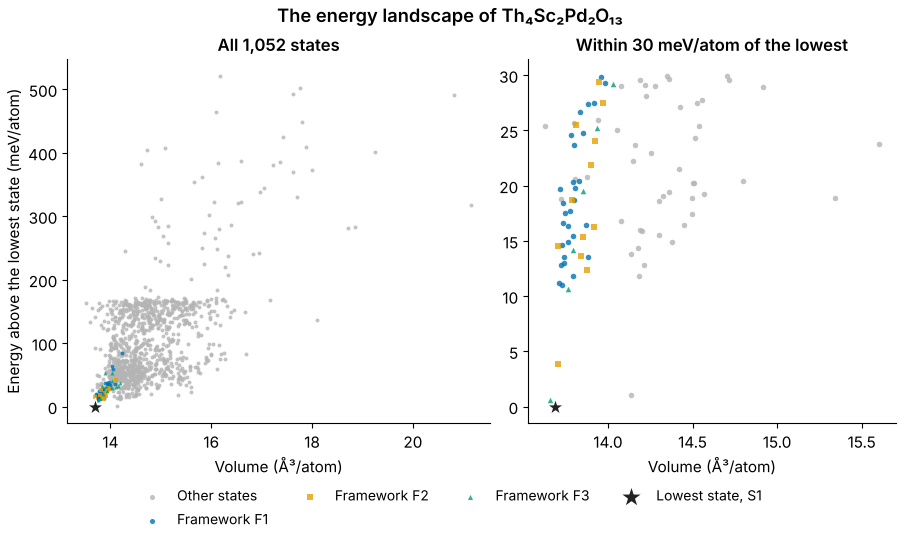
The energy and volume of the 1,052 states that the search relaxed fully, of which 96 lie within 30 meV/atom of the lowest. The lowest, S1, has space group C2 and 13.69 Å³/atom. Only the lower starts were followed to the end, so high states are under-counted. A framework's colour marks any state that loosely matches its geometry, in a cell of any size.

## The low-lying structures

S1, with 21 atoms in the cell that was calculated:
C2; a 17.498, b 3.907, c 8.409, α 90.0, β 90.7, γ 90.0
Th 4c 0.035 0.884 0.721
Th 4c 0.342 0.880 0.588
Sc 4c 0.206 0.336 0.848
Pd 4c 0.400 0.128 0.938
O 4c 0.150 0.863 0.877
O 4c 0.453 0.880 0.758
O 4c 0.296 0.936 0.887
O 4c 0.389 0.870 0.324
O 4c 0.263 0.384 0.626
O 2a 0.000 0.859 0.000
O 4c 0.080 0.880 0.457
Th has 8 O at 2.35–2.66 Å; Sc has 6 O at 2.11–2.29 Å; Pd has 4 O at 2.02–2.03 Å.
Volume 13.69 Å³/atom. Energy 0.0 meV/atom.
By those neighbours, the Th polyhedra share corners and edges with one another and form a three-dimensional network; the Sc polyhedra share corners with one another and form chains; the Pd polyhedra share corners with one another and form isolated groups. All the bonds between cations and anions together form a three-dimensional network.

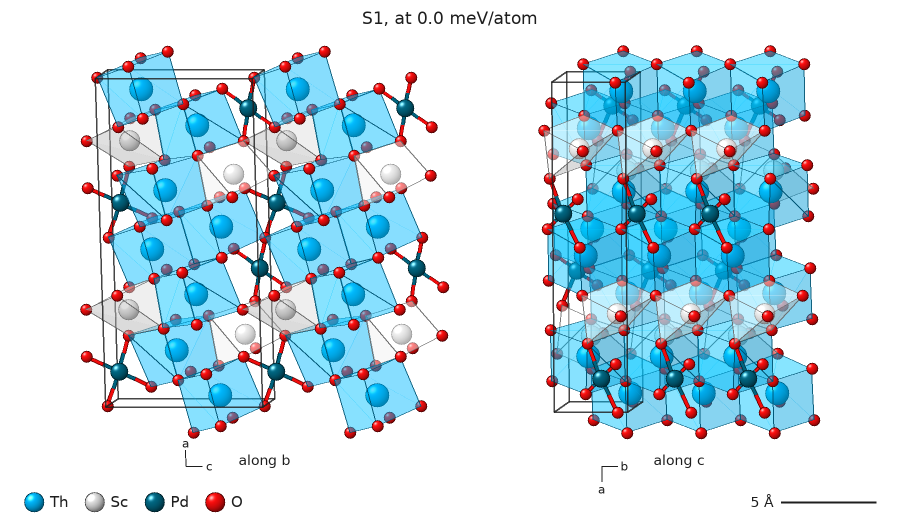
S1, at 0.0 meV/atom, seen along b (left) and along c (right), with its conventional cell outlined. Polyhedra are drawn round Th and Sc.

S2, with 21 atoms in the cell that was calculated:
C2; a 16.876, b 3.937, c 8.734, α 90.0, β 98.7, γ 90.0
Th 4c 0.953 0.480 0.763
Th 4c 0.848 0.982 0.066
Sc 4c 0.756 0.948 0.663
Pd 4c 0.599 0.276 0.586
O 4c 0.671 0.054 0.448
O 2b 0.000 0.511 0.500
O 4c 0.924 0.482 0.024
O 4c 0.797 0.977 0.313
O 4c 0.627 0.493 0.204
O 4c 0.968 0.982 0.256
O 4c 0.728 0.973 0.891
Th has 8 O at 2.35–2.58 Å; Sc has 6 O at 2.08–2.29 Å; Pd has 4 O at 2.01–2.07 Å.
Volume 13.66 Å³/atom. Energy +0.6 meV/atom.
By those neighbours, the Th polyhedra share corners and edges with one another and form a three-dimensional network; the Sc polyhedra share corners with one another and form chains; the Pd polyhedra share corners with one another and form isolated groups. All the bonds between cations and anions together form a three-dimensional network.

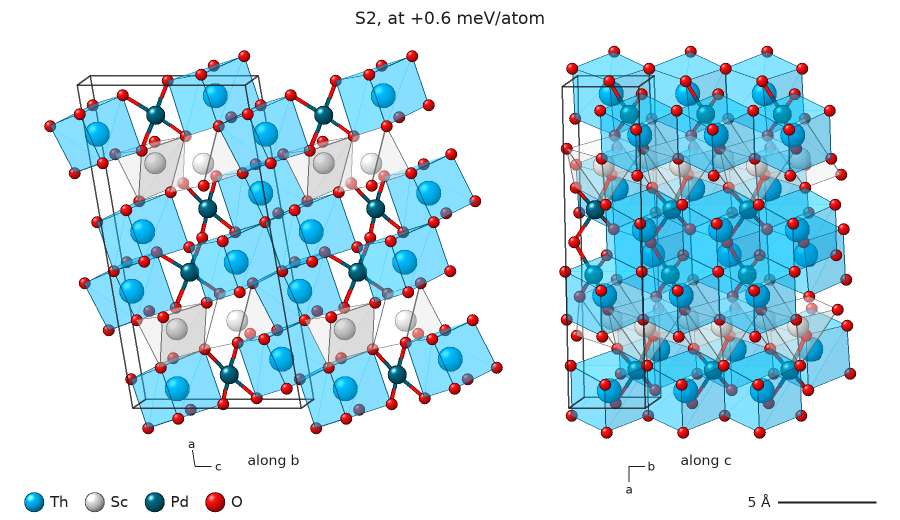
S2, at +0.6 meV/atom, seen along b (left) and along c (right), with its conventional cell outlined. Polyhedra are drawn round Th and Sc.

S3, with 42 atoms in the cell that was calculated:
P1; a 3.980, b 11.058, c 13.592, α 91.1, β 97.0, γ 90.1
Th 0.539 0.636 0.654
Th 0.982 0.383 0.502
Th 0.544 0.136 0.658
Th 0.983 0.882 0.504
Th 0.869 0.877 0.210
Th 0.423 0.130 0.362
Th 0.418 0.627 0.354
Th 0.847 0.376 0.202
Sc 0.338 0.105 0.105
Sc 0.298 0.609 0.082
Sc 0.705 0.428 0.944
Sc 0.762 0.136 0.931
Pd 0.873 0.888 0.737
Pd 0.424 0.896 0.900
Pd 0.890 0.389 0.738
Pd 0.980 0.647 0.886
O 0.919 0.254 0.357
O 0.925 0.002 0.358
O 0.052 0.255 0.652
O 0.265 0.076 0.953
O 0.920 0.755 0.352
O 0.248 0.763 0.984
O 0.483 0.010 0.507
O 0.044 0.014 0.648
O 0.479 0.509 0.503
O 0.483 0.257 0.507
O 0.630 0.018 0.808
O 0.480 0.757 0.502
O 0.375 0.989 0.222
O 0.046 0.756 0.650
O 0.674 0.525 0.805
O 0.358 0.744 0.199
O 0.915 0.504 0.355
O 0.712 0.273 0.833
O 0.353 0.242 0.208
O 0.218 0.494 0.952
O 0.787 0.541 0.083
O 0.827 0.038 0.094
O 0.653 0.768 0.819
O 0.350 0.491 0.212
O 0.751 0.280 0.039
O 0.046 0.513 0.645
Th has 7 or 8 O at 2.34–2.79 Å; Sc has 5 or 6 O at 2.03–2.27 Å; Pd has 4 O at 1.99–2.22 Å.
Volume 14.13 Å³/atom. Energy +1.0 meV/atom.
By those neighbours, the Th polyhedra share edges with one another and form sheets; the Sc polyhedra share corners and edges with one another and form chains; the Pd polyhedra share corners and edges with one another and form chains. All the bonds between cations and anions together form a three-dimensional network.

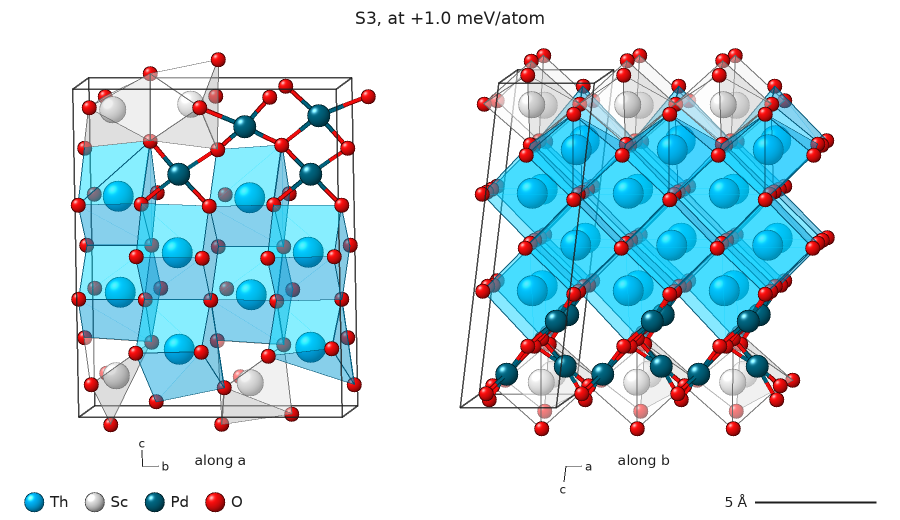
S3, at +1.0 meV/atom, seen along a (left) and along b (right), with its conventional cell outlined. Polyhedra are drawn round Th and Sc.

S4, with 42 atoms in the cell that was calculated:
P-1; a 3.910, b 12.151, c 12.427, α 90.6, β 99.0, γ 98.9
Th 1a 0.000 0.000 0.000
Th 2i 0.590 0.270 0.897
Th 2i 0.355 0.974 0.731
Th 2i 0.944 0.240 0.620
Th 1h 0.500 0.500 0.500
Sc 2i 0.163 0.265 0.162
Sc 2i 0.187 0.503 0.779
Pd 1c 0.000 0.500 0.000
Pd 2i 0.566 0.267 0.374
Pd 1f 0.500 0.000 0.500
O 2i 0.844 0.038 0.639
O 2i 0.702 0.224 0.232
O 2i 0.211 0.626 0.912
O 2i 0.032 0.451 0.607
O 2i 0.077 0.324 0.796
O 2i 0.889 0.916 0.825
O 2i 0.459 0.184 0.716
O 2i 0.421 0.305 0.520
O 2i 0.113 0.211 0.997
O 2i 0.670 0.460 0.858
O 2i 0.491 0.065 0.907
O 2i 0.613 0.605 0.708
O 2i 0.771 0.136 0.442
Th has 8 O at 2.33–2.81 Å; Sc has 6 O at 2.12–2.37 Å; Pd has 4 O at 2.01–2.05 Å.
Volume 13.71 Å³/atom. Energy +3.8 meV/atom.
By those neighbours, the Th polyhedra share corners and edges with one another and form a three-dimensional network; the Sc polyhedra share corners with one another and form chains; the Pd polyhedra share corners with one another and form isolated groups. All the bonds between cations and anions together form a three-dimensional network.

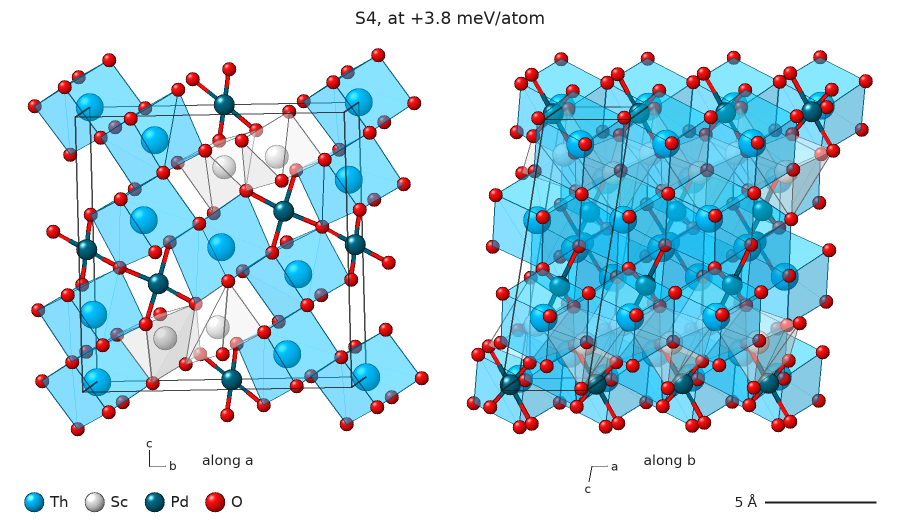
S4, at +3.8 meV/atom, seen along a (left) and along b (right), with its conventional cell outlined. Polyhedra are drawn round Th and Sc.

S5, with 63 atoms in the cell that was calculated:
P1; a 3.932, b 13.188, c 17.865, α 108.7, β 90.1, γ 98.4
Th 0.545 0.128 0.096
Th 0.240 0.519 0.416
Th 0.398 0.819 0.258
Th 0.082 0.204 0.560
Th 0.878 0.796 0.446
Th 0.561 0.182 0.751
Th 0.722 0.476 0.587
Th 0.428 0.874 0.888
Th 0.211 0.454 0.773
Th 0.924 0.861 0.081
Th 0.278 0.584 0.056
Th 0.751 0.544 0.235
Sc 0.987 0.068 0.274
Sc 0.584 0.269 0.394
Sc 0.313 0.727 0.608
Sc 0.912 0.938 0.727
Sc 0.612 0.380 0.931
Sc 0.090 0.119 0.912
Pd 0.284 0.010 0.407
Pd 0.938 0.320 0.262
Pd 0.620 0.673 0.737
Pd 0.267 0.991 0.596
Pd 0.922 0.346 0.071
Pd 0.629 0.662 0.921
O 0.132 0.149 0.403
O 0.650 0.183 0.267
O 0.678 0.322 0.164
O 0.781 0.599 0.377
O 0.853 0.740 0.296
O 0.140 0.323 0.366
O 0.633 0.279 0.516
O 0.219 0.471 0.273
O 0.495 0.012 0.305
O 0.932 0.898 0.218
O 0.414 0.861 0.401
O 0.695 0.441 0.450
O 0.024 0.059 0.145
O 0.471 0.813 0.735
O 0.976 0.851 0.597
O 0.013 0.001 0.501
O 0.110 0.261 0.709
O 0.184 0.398 0.626
O 0.458 0.987 0.700
O 0.976 0.947 0.847
O 0.551 0.139 0.606
O 0.818 0.674 0.633
O 0.253 0.554 0.552
O 0.746 0.522 0.730
O 0.006 0.106 0.789
O 0.351 0.717 0.487
O 0.732 0.491 0.088
O 0.350 0.519 0.915
O 0.353 0.668 0.830
O 0.459 0.934 0.041
O 0.509 0.062 0.950
O 0.834 0.660 0.025
O 0.294 0.620 0.194
O 0.900 0.813 0.937
O 0.113 0.386 0.978
O 0.511 0.224 0.890
O 0.074 0.194 0.042
O 0.381 0.778 0.119
O 0.688 0.376 0.815
Th has 7 or 8 O at 2.29–2.77 Å; Sc has 5 or 6 O at 1.94–2.47 Å; Pd has 4 O at 1.98–2.09 Å.
Volume 13.76 Å³/atom. Energy +10.7 meV/atom.
By those neighbours, the Th polyhedra share corners and edges with one another and form a three-dimensional network; the Sc polyhedra share corners and edges with one another and form chains; the Pd polyhedra share corners with one another and form isolated groups. All the bonds between cations and anions together form a three-dimensional network.

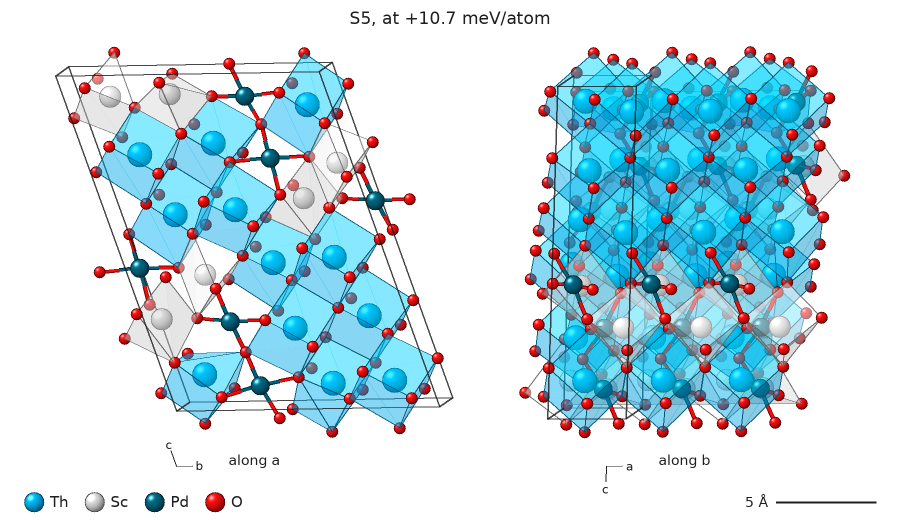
S5, at +10.7 meV/atom, seen along a (left) and along b (right), with its conventional cell outlined. Polyhedra are drawn round Th and Sc.

S6, with 63 atoms in the cell that was calculated:
P1; a 8.947, b 9.336, c 11.486, α 112.6, β 97.5, γ 96.2
Th 0.931 0.209 0.934
Th 0.316 0.532 0.123
Th 0.065 0.531 0.807
Th 0.690 0.539 0.963
Th 0.435 0.860 0.991
Th 0.310 0.198 0.784
Th 0.073 0.195 0.479
Th 0.686 0.214 0.625
Th 0.941 0.554 0.279
Th 0.315 0.870 0.455
Th 0.070 0.864 0.143
Th 0.695 0.876 0.305
Sc 0.595 0.270 0.111
Sc 0.901 0.890 0.609
Sc 0.585 0.922 0.753
Sc 0.412 0.516 0.670
Sc 0.594 0.594 0.442
Sc 0.420 0.188 0.340
Pd 0.197 0.202 0.139
Pd 0.796 0.722 0.783
Pd 0.181 0.861 0.785
Pd 0.805 0.387 0.449
Pd 0.206 0.534 0.473
Pd 0.800 0.057 0.120
O 0.703 0.422 0.296
O 0.094 0.386 0.143
O 0.407 0.334 0.219
O 0.224 0.694 0.017
O 0.477 0.369 0.996
O 0.983 0.714 0.706
O 0.584 0.716 0.834
O 0.284 0.675 0.784
O 0.784 0.388 0.069
O 0.841 0.373 0.834
O 0.537 0.707 0.093
O 0.905 0.695 0.940
O 0.157 0.367 0.914
O 0.680 0.071 0.963
O 0.073 0.041 0.788
O 0.392 0.999 0.858
O 0.221 0.367 0.689
O 0.480 0.038 0.653
O 0.006 0.382 0.384
O 0.595 0.381 0.495
O 0.305 0.346 0.471
O 0.775 0.056 0.735
O 0.847 0.040 0.511
O 0.528 0.379 0.754
O 0.908 0.362 0.606
O 0.175 0.046 0.578
O 0.704 0.756 0.629
O 0.104 0.719 0.477
O 0.417 0.669 0.557
O 0.225 0.030 0.350
O 0.481 0.700 0.329
O 0.996 0.048 0.049
O 0.596 0.067 0.178
O 0.297 0.019 0.133
O 0.790 0.732 0.416
O 0.847 0.708 0.173
O 0.532 0.045 0.418
O 0.909 0.030 0.275
O 0.164 0.705 0.245
Th has 7 or 8 O at 2.30–2.77 Å (uncounted ones from 2.84); Sc has 6 O at 2.07–2.44 Å; Pd has 4 O at 1.98–2.06 Å.
Volume 13.73 Å³/atom. Energy +11.0 meV/atom.
By those neighbours, the Th polyhedra share corners and edges with one another and form a three-dimensional network; the Sc polyhedra share corners and edges with one another and form chains; the Pd polyhedra share corners with one another and form isolated groups. All the bonds between cations and anions together form a three-dimensional network.

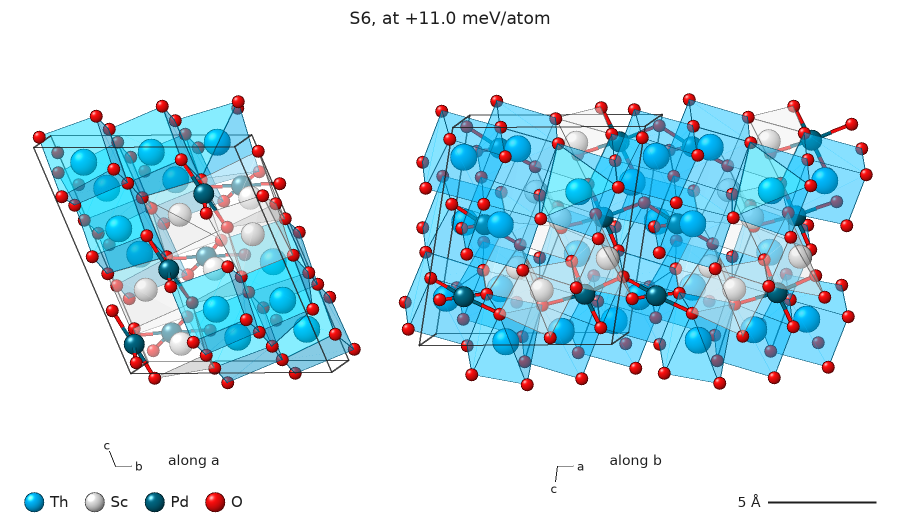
S6, at +11.0 meV/atom, seen along a (left) and along b (right), with its conventional cell outlined. Polyhedra are drawn round Th and Sc.

S7, with 63 atoms in the cell that was calculated:
P1; a 8.893, b 9.313, c 11.558, α 112.5, β 96.8, γ 96.8
Th 0.919 0.196 0.933
Th 0.311 0.525 0.120
Th 0.061 0.523 0.808
Th 0.687 0.533 0.961
Th 0.439 0.859 0.993
Th 0.301 0.188 0.784
Th 0.069 0.190 0.481
Th 0.682 0.201 0.630
Th 0.934 0.543 0.273
Th 0.309 0.865 0.450
Th 0.065 0.857 0.141
Th 0.689 0.871 0.306
Sc 0.587 0.266 0.112
Sc 0.936 0.862 0.585
Sc 0.563 0.893 0.732
Sc 0.410 0.505 0.671
Sc 0.595 0.591 0.443
Sc 0.423 0.183 0.340
Pd 0.190 0.195 0.139
Pd 0.796 0.718 0.777
Pd 0.179 0.852 0.786
Pd 0.801 0.381 0.451
Pd 0.202 0.535 0.478
Pd 0.793 0.055 0.136
O 0.590 0.054 0.198
O 0.088 0.378 0.143
O 0.401 0.327 0.219
O 0.219 0.686 0.017
O 0.470 0.361 0.994
O 0.985 0.700 0.702
O 0.581 0.713 0.827
O 0.284 0.669 0.786
O 0.777 0.380 0.068
O 0.841 0.369 0.836
O 0.533 0.699 0.090
O 0.900 0.692 0.936
O 0.151 0.356 0.913
O 0.663 0.065 0.987
O 0.063 0.028 0.787
O 0.390 0.993 0.857
O 0.217 0.356 0.689
O 0.460 0.026 0.646
O 0.005 0.379 0.387
O 0.589 0.378 0.496
O 0.301 0.348 0.474
O 0.741 0.063 0.755
O 0.840 0.028 0.516
O 0.524 0.372 0.755
O 0.903 0.354 0.606
O 0.153 0.028 0.575
O 0.716 0.756 0.622
O 0.091 0.715 0.478
O 0.418 0.673 0.563
O 0.226 0.029 0.351
O 0.477 0.693 0.329
O 0.985 0.044 0.054
O 0.699 0.412 0.297
O 0.291 0.012 0.128
O 0.790 0.719 0.405
O 0.844 0.700 0.167
O 0.528 0.039 0.424
O 0.912 0.022 0.283
O 0.159 0.700 0.245
Th has 7 or 8 O at 2.25–2.79 Å (uncounted ones from 2.79); Sc has 5 to 7 O at 2.02–2.42 Å; Pd has 4 O at 1.97–2.08 Å.
Volume 13.71 Å³/atom. Energy +11.2 meV/atom.
By those neighbours, the Th polyhedra share corners and edges with one another and form a three-dimensional network; the Sc polyhedra share corners and edges with one another and form isolated groups; the Pd polyhedra share corners with one another and form isolated groups. All the bonds between cations and anions together form a three-dimensional network.

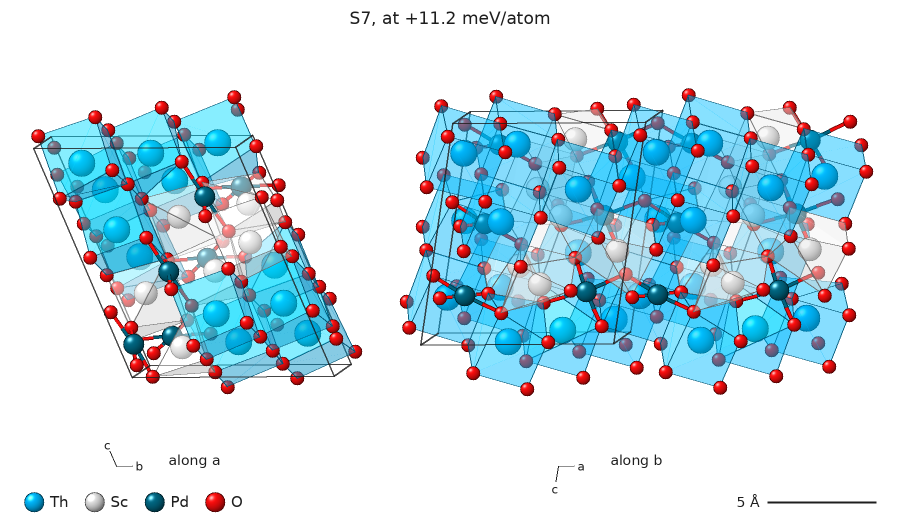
S7, at +11.2 meV/atom, seen along a (left) and along b (right), with its conventional cell outlined. Polyhedra are drawn round Th and Sc.

S8, with 42 atoms in the cell that was calculated:
P1; a 3.996, b 11.099, c 13.614, α 93.1, β 98.4, γ 92.1
Th 0.469 0.591 0.503
Th 0.899 0.836 0.358
Th 0.475 0.095 0.509
Th 0.634 0.115 0.807
Th 0.050 0.853 0.652
Th 0.047 0.355 0.658
Th 0.279 0.345 0.181
Th 0.616 0.616 0.801
Sc 0.382 0.050 0.241
Sc 0.156 0.402 0.926
Sc 0.752 0.582 0.062
Sc 0.792 0.874 0.093
Pd 0.119 0.335 0.416
Pd 0.963 0.868 0.888
Pd 0.193 0.099 0.045
Pd 0.073 0.591 0.269
O 0.541 0.730 0.650
O 0.556 0.985 0.657
O 0.385 0.712 0.358
O 0.301 0.933 0.102
O 0.551 0.228 0.661
O 0.294 0.207 0.326
O 0.982 0.968 0.510
O 0.424 0.957 0.372
O 0.962 0.467 0.508
O 0.968 0.717 0.506
O 0.866 0.973 0.236
O 0.976 0.213 0.510
O 0.127 0.994 0.800
O 0.560 0.180 0.152
O 0.787 0.457 0.183
O 0.132 0.246 0.811
O 0.543 0.480 0.653
O 0.839 0.722 0.182
O 0.125 0.738 0.798
O 0.242 0.518 0.057
O 0.665 0.470 0.925
O 0.785 0.007 0.962
O 0.075 0.269 0.017
O 0.104 0.497 0.793
O 0.760 0.736 0.971
O 0.331 0.464 0.343
Th has 7 or 8 O at 2.23–2.62 Å; Sc has 6 O at 2.02–2.38 Å; Pd has 4 O at 2.00–2.11 Å.
Volume 14.19 Å³/atom. Energy +11.8 meV/atom.
By those neighbours, the Th polyhedra share corners and edges with one another and form sheets; the Sc polyhedra share corners and edges with one another and form chains; the Pd polyhedra share corners with one another and form isolated groups. All the bonds between cations and anions together form a three-dimensional network.

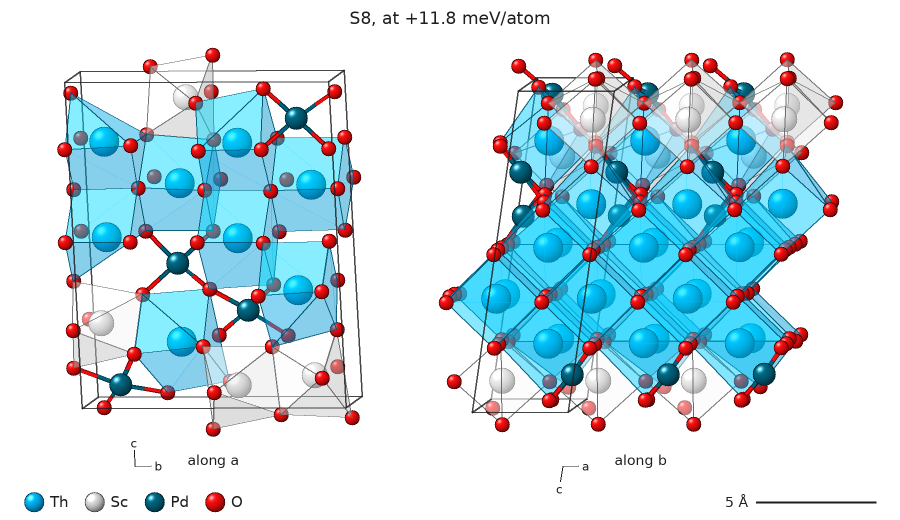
S8, at +11.8 meV/atom, seen along a (left) and along b (right), with its conventional cell outlined. Polyhedra are drawn round Th and Sc.

S9, with 42 atoms in the cell that was calculated:
P1; a 7.789, b 8.643, c 8.904, α 86.5, β 75.5, γ 89.0
Th 0.547 0.280 0.066
Th 0.576 0.722 0.937
Th 0.728 0.576 0.314
Th 0.039 0.281 0.061
Th 0.399 0.421 0.686
Th 0.192 0.134 0.451
Th 0.079 0.731 0.923
Th 0.218 0.578 0.320
Sc 0.903 0.455 0.714
Sc 0.705 0.166 0.424
Sc 0.888 0.830 0.559
Sc 0.446 0.830 0.589
Pd 0.746 0.063 0.798
Pd 0.649 0.930 0.201
Pd 0.268 0.076 0.799
Pd 0.126 0.933 0.191
O 0.976 0.114 0.285
O 0.845 0.249 0.884
O 0.885 0.090 0.575
O 0.884 0.692 0.767
O 0.673 0.378 0.516
O 0.580 0.006 0.007
O 0.695 0.854 0.414
O 0.633 0.885 0.711
O 0.754 0.323 0.214
O 0.513 0.539 0.160
O 0.923 0.608 0.478
O 0.790 0.754 0.086
O 0.618 0.472 0.838
O 0.502 0.105 0.304
O 0.340 0.253 0.913
O 0.427 0.152 0.593
O 0.373 0.677 0.781
O 0.155 0.382 0.548
O 0.078 0.005 0.987
O 0.151 0.860 0.404
O 0.192 0.916 0.675
O 0.255 0.318 0.231
O 0.021 0.539 0.158
O 0.431 0.622 0.477
O 0.281 0.758 0.092
O 0.092 0.473 0.845
Th has 8 O at 2.33–2.66 Å; Sc has 5 or 6 O at 2.04–2.39 Å; Pd has 4 O at 2.00–2.08 Å.
Volume 13.80 Å³/atom. Energy +11.8 meV/atom.
By those neighbours, the Th polyhedra share corners and edges with one another and form a three-dimensional network; the Sc polyhedra share corners and edges with one another and form isolated groups; the Pd polyhedra share corners with one another and form isolated groups. All the bonds between cations and anions together form a three-dimensional network.

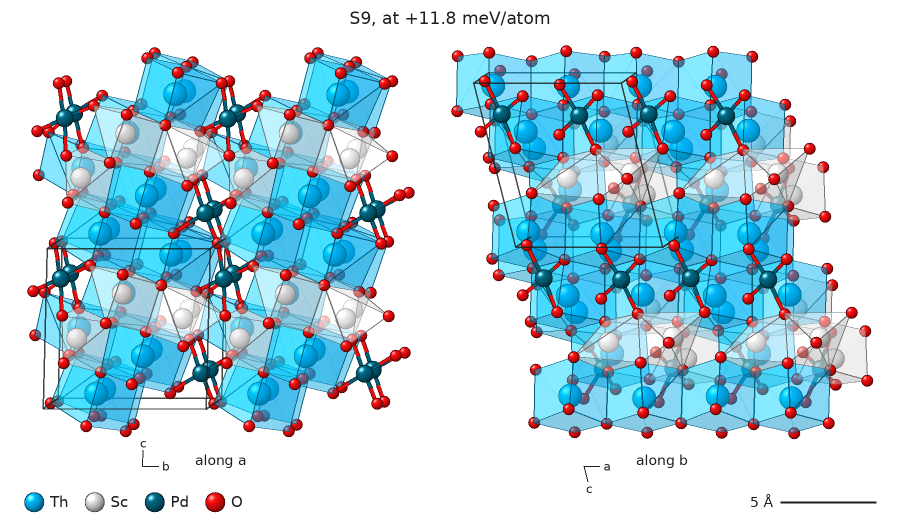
S9, at +11.8 meV/atom, seen along a (left) and along b (right), with its conventional cell outlined. Polyhedra are drawn round Th and Sc.

S10, with 42 atoms in the cell that was calculated:
P1; a 3.915, b 12.275, c 12.375, α 87.4, β 81.8, γ 82.0
Th 0.440 0.740 0.069
Th 0.121 0.485 0.943
Th 0.175 0.204 0.098
Th 0.495 0.454 0.226
Th 0.469 0.249 0.585
Th 0.818 0.715 0.365
Th 0.158 0.990 0.459
Th 0.544 0.961 0.734
Sc 0.833 0.485 0.683
Sc 0.920 0.202 0.832
Sc 0.810 0.980 0.994
Sc 0.240 0.727 0.623
Pd 0.837 0.727 0.832
Pd 0.642 0.485 0.468
Pd 0.986 0.960 0.214
Pd 0.826 0.221 0.342
O 0.611 0.258 0.200
O 0.380 0.443 0.613
O 0.562 0.860 0.914
O 0.381 0.677 0.252
O 0.541 0.547 0.057
O 0.727 0.147 0.002
O 0.078 0.402 0.127
O 0.921 0.524 0.322
O 0.119 0.603 0.745
O 0.672 0.461 0.844
O 0.026 0.680 0.973
O 0.157 0.295 0.930
O 0.865 0.835 0.130
O 0.657 0.771 0.690
O 0.257 0.000 0.068
O 0.505 0.353 0.404
O 0.443 0.157 0.756
O 0.584 0.045 0.554
O 0.734 0.619 0.543
O 0.120 0.908 0.636
O 0.978 0.021 0.834
O 0.145 0.087 0.280
O 0.731 0.915 0.362
O 0.039 0.188 0.484
O 0.247 0.776 0.458
O 0.915 0.302 0.684
Th has 7 or 8 O at 2.31–2.73 Å (uncounted ones from 2.78); Sc has 6 O at 2.02–2.41 Å; Pd has 4 O at 2.00–2.06 Å.
Volume 13.88 Å³/atom. Energy +12.4 meV/atom.
By those neighbours, the Th polyhedra share corners and edges with one another and form a three-dimensional network; the Sc polyhedra share corners and edges with one another and form chains; the Pd polyhedra share corners with one another and form isolated groups. All the bonds between cations and anions together form a three-dimensional network.

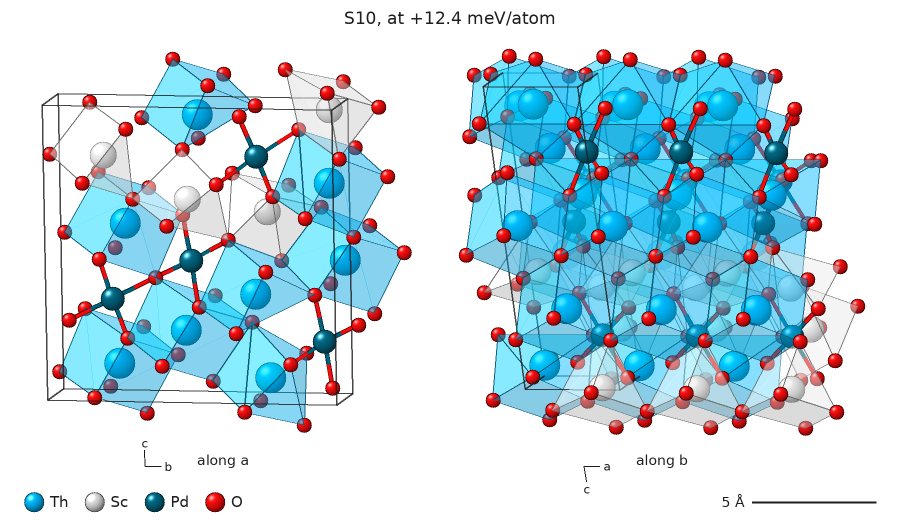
S10, at +12.4 meV/atom, seen along a (left) and along b (right), with its conventional cell outlined. Polyhedra are drawn round Th and Sc.

S11, with 42 atoms in the cell that was calculated:
P1; a 7.751, b 8.979, c 9.352, α 85.3, β 65.6, γ 76.6
Th 0.156 0.070 0.740
Th 0.587 0.697 0.592
Th 0.248 0.442 0.885
Th 0.419 0.940 0.289
Th 0.503 0.319 0.428
Th 0.660 0.074 0.735
Th 0.080 0.696 0.582
Th 0.002 0.316 0.428
Sc 0.828 0.597 0.184
Sc 0.771 0.424 0.857
Sc 0.891 0.958 0.315
Sc 0.349 0.595 0.177
Pd 0.268 0.794 0.948
Pd 0.598 0.199 0.082
Pd 0.761 0.801 0.950
Pd 0.067 0.178 0.088
O 0.533 0.300 0.907
O 0.432 0.919 0.775
O 0.483 0.597 0.867
O 0.726 0.789 0.324
O 0.343 0.542 0.630
O 0.565 0.002 0.014
O 0.605 0.412 0.137
O 0.578 0.706 0.139
O 0.392 0.230 0.694
O 0.268 0.164 0.474
O 0.719 0.487 0.399
O 0.651 0.095 0.266
O 0.319 0.850 0.547
O 0.010 0.285 0.905
O 0.940 0.907 0.768
O 0.932 0.587 0.897
O 0.193 0.781 0.328
O 0.858 0.533 0.629
O 0.043 0.972 0.037
O 0.066 0.386 0.155
O 0.125 0.643 0.094
O 0.894 0.228 0.691
O 0.766 0.165 0.474
O 0.233 0.478 0.385
O 0.129 0.083 0.268
O 0.810 0.860 0.549
Th has 7 or 8 O at 2.30–2.68 Å; Sc has 5 or 7 O at 2.05–2.55 Å (uncounted ones from 2.47); Pd has 4 O at 2.00–2.06 Å.
Volume 13.72 Å³/atom. Energy +12.8 meV/atom.
By those neighbours, the Th polyhedra share corners and edges with one another and form a three-dimensional network; the Sc polyhedra share corners with one another and form chains; the Pd polyhedra share corners with one another and form isolated groups. All the bonds between cations and anions together form a three-dimensional network.

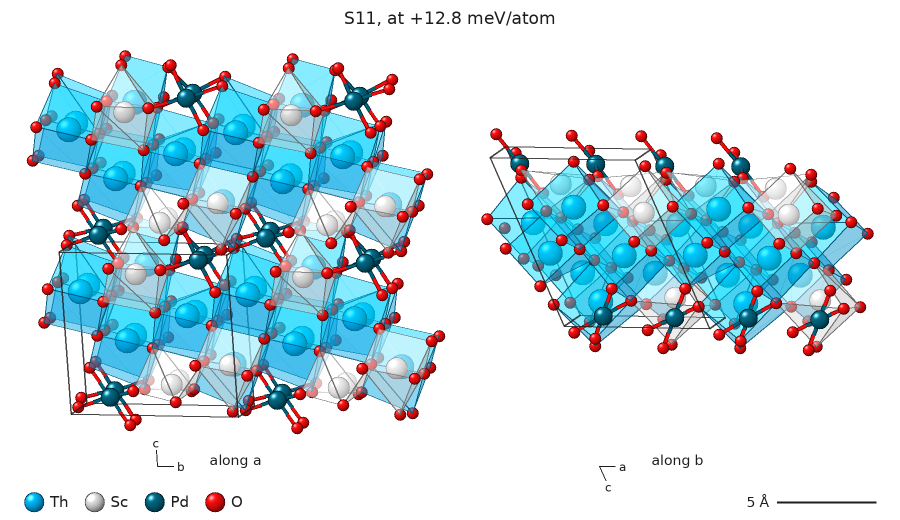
S11, at +12.8 meV/atom, seen along a (left) and along b (right), with its conventional cell outlined. Polyhedra are drawn round Th and Sc.

S12, with 42 atoms in the cell that was calculated:
P1; a 3.981, b 11.257, c 13.460, α 86.9, β 82.4, γ 89.4
Th 0.444 0.358 0.648
Th 0.009 0.619 0.498
Th 0.445 0.859 0.656
Th 0.005 0.116 0.498
Th 0.126 0.139 0.198
Th 0.574 0.877 0.353
Th 0.573 0.377 0.354
Th 0.161 0.632 0.198
Sc 0.682 0.906 0.088
Sc 0.737 0.401 0.093
Sc 0.315 0.557 0.941
Sc 0.254 0.833 0.921
Pd 0.101 0.103 0.735
Pd 0.249 0.092 0.937
Pd 0.103 0.600 0.731
Pd 0.056 0.340 0.893
O 0.080 0.751 0.350
O 0.069 0.001 0.350
O 0.944 0.741 0.648
O 0.746 0.856 0.949
O 0.069 0.248 0.349
O 0.060 0.222 0.032
O 0.508 0.991 0.501
O 0.941 0.980 0.646
O 0.510 0.491 0.501
O 0.511 0.744 0.501
O 0.328 0.975 0.813
O 0.505 0.242 0.499
O 0.628 0.024 0.205
O 0.937 0.238 0.646
O 0.313 0.462 0.799
O 0.626 0.268 0.203
O 0.081 0.500 0.354
O 0.322 0.709 0.817
O 0.650 0.772 0.197
O 0.805 0.489 0.951
O 0.237 0.461 0.087
O 0.191 0.969 0.061
O 0.325 0.213 0.820
O 0.664 0.519 0.210
O 0.232 0.695 0.033
O 0.933 0.480 0.642
Th has 8 O at 2.28–2.75 Å; Sc has 5 or 6 O at 1.96–2.33 Å; Pd has 4 O at 1.99–2.23 Å.
Volume 14.21 Å³/atom. Energy +12.9 meV/atom.
By those neighbours, the Th polyhedra share edges with one another and form sheets; the Sc polyhedra share corners and edges with one another and form chains; the Pd polyhedra share corners and edges with one another and form isolated groups. All the bonds between cations and anions together form a three-dimensional network.

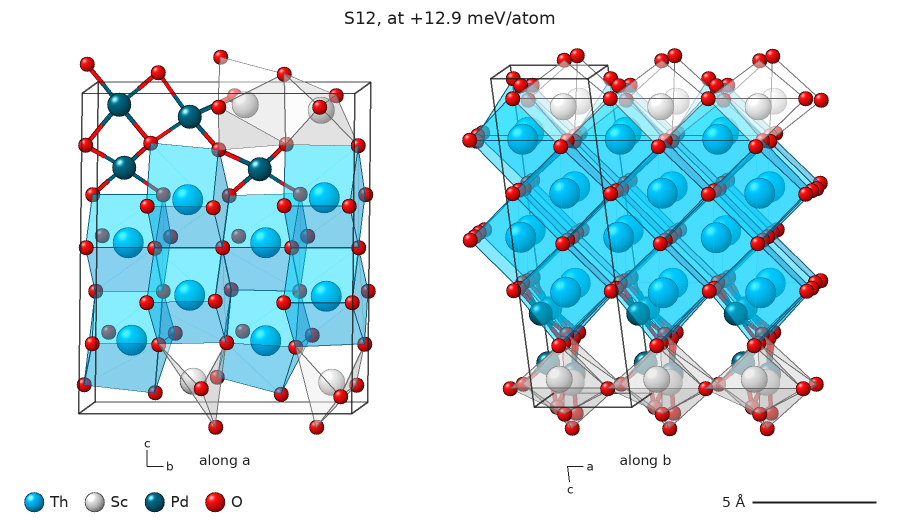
S12, at +12.9 meV/atom, seen along a (left) and along b (right), with its conventional cell outlined. Polyhedra are drawn round Th and Sc.

S13, with 42 atoms in the cell that was calculated:
P1; a 7.838, b 8.530, c 8.838, α 92.6, β 102.1, γ 90.7
Th 0.225 0.319 0.172
Th 0.428 0.624 0.938
Th 0.066 0.463 0.555
Th 0.117 0.926 0.695
Th 0.263 0.772 0.317
Th 0.923 0.619 0.941
Th 0.571 0.472 0.557
Th 0.767 0.770 0.316
Sc 0.443 0.220 0.849
Sc 0.865 0.217 0.809
Sc 0.710 0.336 0.192
Sc 0.611 0.892 0.673
Pd 0.444 0.119 0.446
Pd 0.362 0.974 0.050
Pd 0.903 0.122 0.434
Pd 0.831 0.000 0.051
O 0.339 0.949 0.549
O 0.224 0.133 0.920
O 0.279 0.049 0.245
O 0.210 0.591 0.099
O 0.278 0.502 0.404
O 0.419 0.905 0.844
O 0.059 0.732 0.473
O 0.487 0.794 0.164
O 0.048 0.195 0.647
O 0.370 0.425 0.726
O 0.528 0.298 0.334
O 0.131 0.667 0.784
O 0.449 0.374 0.038
O 0.815 0.938 0.540
O 0.696 0.194 0.974
O 0.743 0.051 0.241
O 0.722 0.566 0.094
O 0.783 0.515 0.406
O 0.876 0.953 0.833
O 0.548 0.729 0.475
O 0.972 0.813 0.152
O 0.594 0.174 0.667
O 0.846 0.437 0.710
O 0.988 0.298 0.317
O 0.638 0.673 0.780
O 0.984 0.361 0.991
Th has 7 or 8 O at 2.25–2.76 Å; Sc has 5 to 7 O at 2.03–2.49 Å; Pd has 4 O at 1.96–2.09 Å.
Volume 13.74 Å³/atom. Energy +13.0 meV/atom.
By those neighbours, the Th polyhedra share corners and edges with one another and form a three-dimensional network; the Sc polyhedra share corners and edges with one another and form isolated groups; the Pd polyhedra share corners with one another and form isolated groups. All the bonds between cations and anions together form a three-dimensional network.

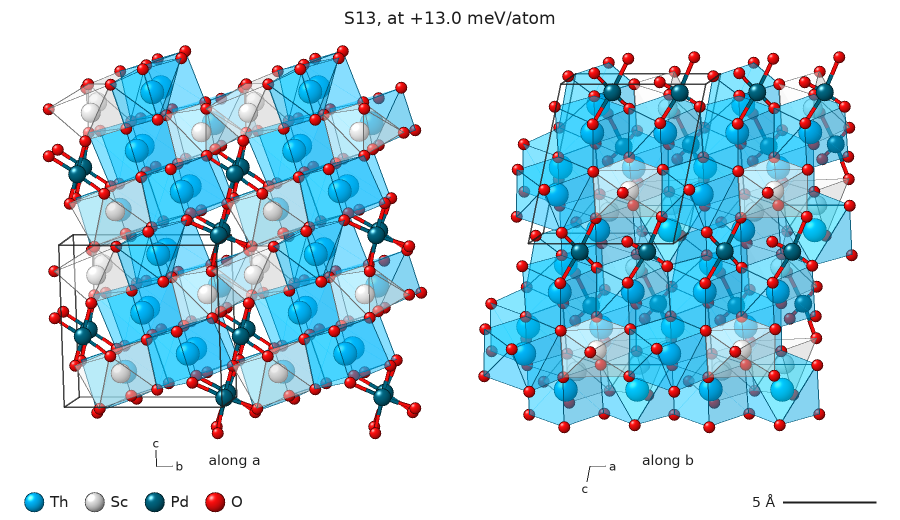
S13, at +13.0 meV/atom, seen along a (left) and along b (right), with its conventional cell outlined. Polyhedra are drawn round Th and Sc.

S14, with 42 atoms in the cell that was calculated:
P1; a 3.911, b 12.242, c 12.428, α 87.8, β 81.9, γ 81.8
Th 0.459 0.746 0.073
Th 0.127 0.490 0.942
Th 0.203 0.208 0.105
Th 0.510 0.463 0.225
Th 0.468 0.253 0.575
Th 0.832 0.717 0.356
Th 0.146 0.990 0.455
Th 0.528 0.966 0.730
Sc 0.832 0.490 0.682
Sc 0.931 0.213 0.817
Sc 0.838 0.968 0.192
Sc 0.239 0.728 0.620
Pd 0.838 0.730 0.830
Pd 0.650 0.487 0.469
Pd 0.836 0.224 0.338
Pd 0.670 0.985 0.973
O 0.627 0.268 0.200
O 0.375 0.447 0.611
O 0.516 0.859 0.902
O 0.411 0.663 0.254
O 0.557 0.548 0.051
O 0.776 0.103 0.066
O 0.098 0.406 0.123
O 0.942 0.522 0.325
O 0.127 0.603 0.747
O 0.686 0.453 0.844
O 0.033 0.687 0.972
O 0.146 0.282 0.936
O 0.904 0.798 0.173
O 0.653 0.773 0.689
O 0.379 0.942 0.115
O 0.516 0.356 0.401
O 0.433 0.165 0.745
O 0.577 0.046 0.549
O 0.734 0.621 0.546
O 0.109 0.913 0.634
O 0.951 0.037 0.833
O 0.116 0.085 0.268
O 0.719 0.922 0.355
O 0.043 0.187 0.477
O 0.247 0.780 0.454
O 0.915 0.305 0.674
Th has 7 or 8 O at 2.28–2.75 Å; Sc has 5 or 6 O at 2.05–2.40 Å; Pd has 4 O at 2.01–2.05 Å.
Volume 13.88 Å³/atom. Energy +13.5 meV/atom.
By those neighbours, the Th polyhedra share corners and edges with one another and form a three-dimensional network; the Sc polyhedra share corners with one another and form chains; the Pd polyhedra share corners with one another and form isolated groups. All the bonds between cations and anions together form a three-dimensional network.

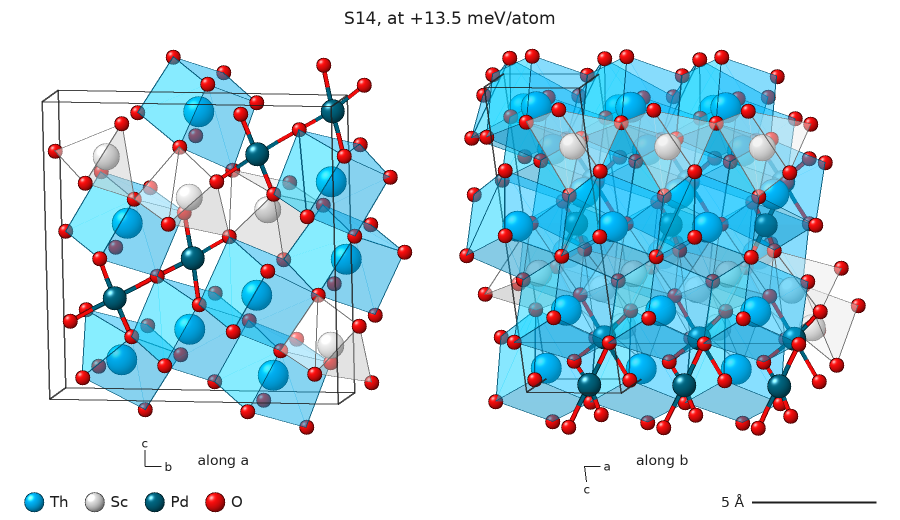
S14, at +13.5 meV/atom, seen along a (left) and along b (right), with its conventional cell outlined. Polyhedra are drawn round Th and Sc.

S15, with 42 atoms in the cell that was calculated:
P1; a 7.838, b 8.530, c 8.889, α 87.0, β 76.5, γ 89.2
Th 0.606 0.822 0.802
Th 0.771 0.667 0.183
Th 0.586 0.364 0.938
Th 0.925 0.517 0.558
Th 0.736 0.219 0.330
Th 0.268 0.667 0.179
Th 0.084 0.364 0.946
Th 0.414 0.522 0.559
Sc 0.918 0.114 0.691
Sc 0.102 0.788 0.825
Sc 0.353 0.118 0.649
Sc 0.266 0.230 0.300
Pd 0.537 0.871 0.453
Pd 0.681 0.015 0.064
Pd 0.070 0.899 0.441
Pd 0.165 0.021 0.053
O 0.608 0.029 0.583
O 0.834 0.838 0.960
O 0.728 0.941 0.269
O 0.791 0.403 0.099
O 0.713 0.489 0.403
O 0.656 0.089 0.851
O 0.886 0.259 0.511
O 0.523 0.189 0.164
O 0.921 0.850 0.663
O 0.636 0.565 0.713
O 0.469 0.694 0.334
O 0.885 0.335 0.791
O 0.560 0.632 0.021
O 0.168 0.090 0.519
O 0.308 0.842 0.948
O 0.243 0.956 0.243
O 0.305 0.408 0.090
O 0.201 0.464 0.401
O 0.115 0.077 0.830
O 0.443 0.272 0.460
O 0.040 0.201 0.181
O 0.372 0.802 0.656
O 0.128 0.568 0.720
O 0.981 0.708 0.345
O 0.370 0.322 0.771
O 0.058 0.623 0.027
Th has 7 or 8 O at 2.25–2.70 Å; Sc has 5 to 7 O at 2.03–2.47 Å; Pd has 4 O at 1.98–2.13 Å.
Volume 13.74 Å³/atom. Energy +13.5 meV/atom.
By those neighbours, the Th polyhedra share corners and edges with one another and form a three-dimensional network; the Sc polyhedra share corners and edges with one another and form isolated groups; the Pd polyhedra share corners with one another and form isolated groups. All the bonds between cations and anions together form a three-dimensional network.

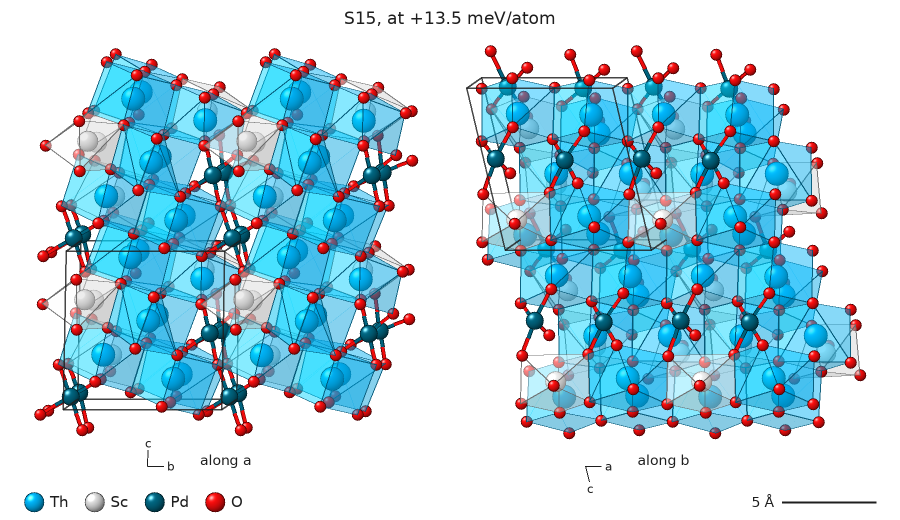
S15, at +13.5 meV/atom, seen along a (left) and along b (right), with its conventional cell outlined. Polyhedra are drawn round Th and Sc.

S16, with 42 atoms in the cell that was calculated:
P1; a 3.918, b 12.100, c 12.551, α 88.9, β 81.6, γ 80.9
Th 0.500 0.254 0.073
Th 0.335 0.771 0.837
Th 0.919 0.508 0.948
Th 0.704 0.795 0.111
Th 0.294 0.529 0.232
Th 0.970 0.752 0.569
Th 0.364 0.028 0.454
Th 0.735 0.042 0.730
Sc 0.483 0.512 0.680
Sc 0.194 0.022 0.992
Sc 0.708 0.288 0.379
Sc 0.124 0.282 0.621
Pd 0.330 0.273 0.835
Pd 0.892 0.511 0.472
Pd 0.797 0.041 0.212
Pd 0.831 0.779 0.341
O 0.185 0.737 0.206
O 0.020 0.557 0.613
O 0.549 0.135 0.914
O 0.459 0.324 0.242
O 0.400 0.453 0.051
O 0.243 0.849 0.013
O 0.795 0.589 0.132
O 0.778 0.459 0.331
O 0.113 0.404 0.754
O 0.441 0.564 0.846
O 0.999 0.316 0.973
O 0.831 0.708 0.935
O 0.031 0.151 0.115
O 0.649 0.234 0.697
O 0.668 0.993 0.068
O 0.105 0.640 0.400
O 0.838 0.837 0.743
O 0.860 0.966 0.548
O 0.689 0.385 0.554
O 0.243 0.099 0.633
O 0.219 0.977 0.831
O 0.557 0.919 0.283
O 0.869 0.106 0.357
O 0.480 0.819 0.476
O 0.263 0.238 0.458
O 0.436 0.695 0.665
Th has 7 or 8 O at 2.27–2.72 Å; Sc has 4 or 6 O at 2.05–2.38 Å; Pd has 4 O at 2.00–2.07 Å.
Volume 13.84 Å³/atom. Energy +13.7 meV/atom.
By those neighbours, the Th polyhedra share corners and edges with one another and form a three-dimensional network; the Sc polyhedra share corners with one another and form chains; the Pd polyhedra share corners with one another and form isolated groups. All the bonds between cations and anions together form a three-dimensional network.

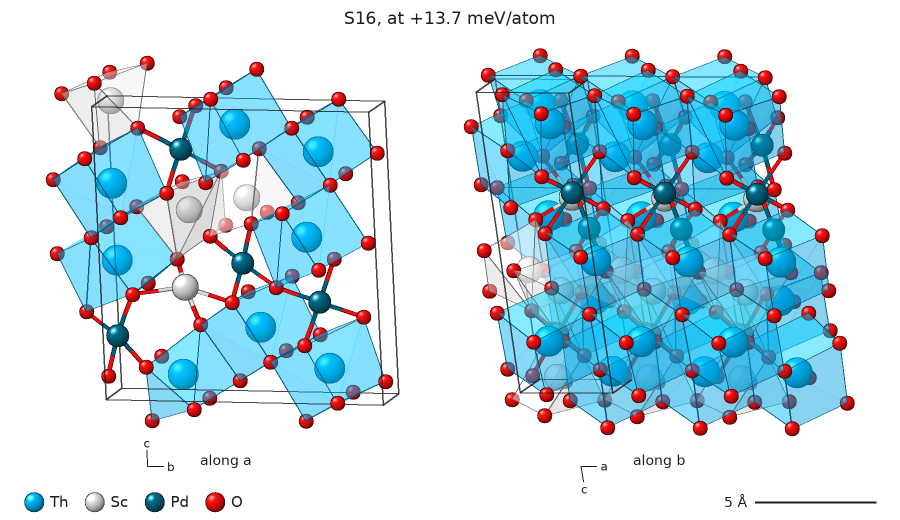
S16, at +13.7 meV/atom, seen along a (left) and along b (right), with its conventional cell outlined. Polyhedra are drawn round Th and Sc where four to nine neighbours enclose it.

S17, with 42 atoms in the cell that was calculated:
P1; a 3.981, b 11.184, c 13.495, α 87.2, β 81.5, γ 89.2
Th 0.097 0.642 0.346
Th 0.516 0.382 0.498
Th 0.106 0.141 0.340
Th 0.520 0.883 0.496
Th 0.385 0.865 0.791
Th 0.950 0.125 0.643
Th 0.945 0.622 0.644
Th 0.360 0.368 0.800
Sc 0.819 0.089 0.907
Sc 0.781 0.603 0.913
Sc 0.234 0.438 0.056
Sc 0.214 0.158 0.076
Pd 0.833 0.896 0.260
Pd 0.345 0.887 0.073
Pd 0.841 0.398 0.265
Pd 0.857 0.652 0.112
O 0.444 0.249 0.646
O 0.452 0.997 0.647
O 0.595 0.260 0.348
O 0.733 0.132 0.047
O 0.446 0.752 0.648
O 0.634 0.756 0.004
O 0.026 0.009 0.495
O 0.597 0.022 0.350
O 0.016 0.508 0.496
O 0.024 0.256 0.495
O 0.152 0.019 0.184
O 0.020 0.757 0.497
O 0.886 0.977 0.786
O 0.581 0.763 0.350
O 0.111 0.535 0.194
O 0.875 0.735 0.796
O 0.442 0.501 0.643
O 0.144 0.283 0.180
O 0.866 0.226 0.800
O 0.726 0.498 0.049
O 0.291 0.542 0.914
O 0.321 0.013 0.932
O 0.110 0.773 0.182
O 0.861 0.482 0.788
O 0.275 0.298 0.963
O 0.582 0.519 0.353
Th has 7 or 8 O at 2.28–2.61 Å; Sc has 5 or 6 O at 1.95–2.34 Å; Pd has 4 O at 2.00–2.33 Å.
Volume 14.13 Å³/atom. Energy +13.8 meV/atom.
By those neighbours, the Th polyhedra share edges with one another and form sheets; the Sc polyhedra share corners and edges with one another and form chains; the Pd polyhedra share corners and edges with one another and form chains. All the bonds between cations and anions together form a three-dimensional network.

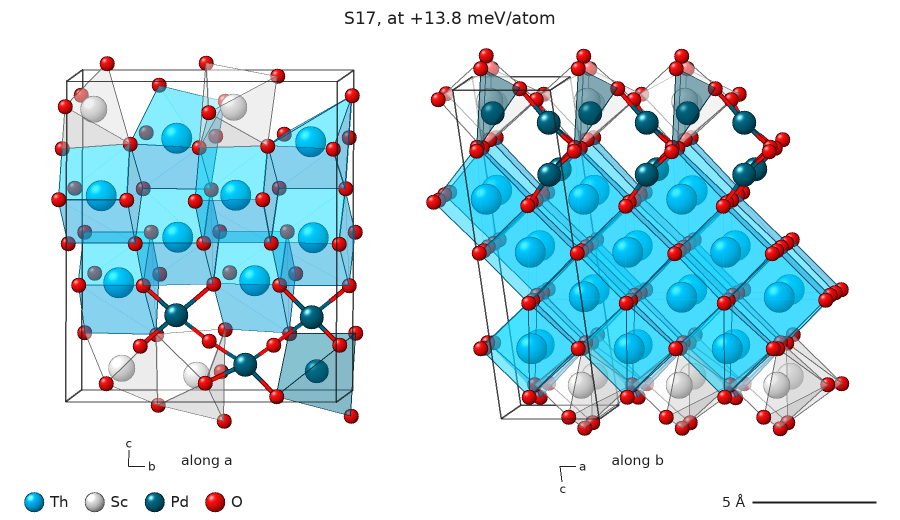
S17, at +13.8 meV/atom, seen along a (left) and along b (right), with its conventional cell outlined. Polyhedra are drawn round Th, Sc and Pd where four to nine neighbours enclose it.

S18, with 63 atoms in the cell that was calculated:
P1; a 3.928, b 13.115, c 17.981, α 108.5, β 90.8, γ 97.8
Th 0.548 0.122 0.104
Th 0.255 0.524 0.415
Th 0.381 0.807 0.251
Th 0.633 0.248 0.392
Th 0.878 0.797 0.446
Th 0.546 0.187 0.746
Th 0.736 0.476 0.589
Th 0.417 0.872 0.886
Th 0.207 0.464 0.779
Th 0.910 0.848 0.073
Th 0.044 0.144 0.918
Th 0.750 0.538 0.221
Sc 0.977 0.048 0.262
Sc 0.036 0.229 0.592
Sc 0.312 0.728 0.607
Sc 0.909 0.939 0.722
Sc 0.633 0.395 0.939
Sc 0.251 0.601 0.057
Pd 0.258 0.005 0.401
Pd 0.955 0.325 0.255
Pd 0.618 0.677 0.737
Pd 0.259 0.999 0.592
Pd 0.941 0.340 0.069
Pd 0.606 0.657 0.925
O 0.084 0.140 0.389
O 0.678 0.178 0.249
O 0.681 0.332 0.162
O 0.787 0.601 0.377
O 0.844 0.729 0.286
O 0.175 0.328 0.357
O 0.714 0.285 0.523
O 0.224 0.476 0.270
O 0.471 0.010 0.297
O 0.908 0.883 0.212
O 0.403 0.857 0.394
O 0.713 0.442 0.451
O 0.029 0.043 0.144
O 0.464 0.817 0.733
O 0.982 0.854 0.593
O 0.001 0.996 0.495
O 0.074 0.269 0.713
O 0.202 0.400 0.633
O 0.458 0.993 0.696
O 0.963 0.947 0.844
O 0.504 0.157 0.607
O 0.820 0.677 0.635
O 0.261 0.555 0.552
O 0.750 0.528 0.732
O 0.009 0.109 0.782
O 0.355 0.719 0.487
O 0.785 0.481 0.068
O 0.309 0.520 0.929
O 0.350 0.668 0.831
O 0.451 0.928 0.037
O 0.513 0.065 0.955
O 0.805 0.653 0.028
O 0.294 0.612 0.179
O 0.890 0.805 0.932
O 0.135 0.344 0.966
O 0.569 0.223 0.883
O 0.077 0.189 0.060
O 0.360 0.771 0.112
O 0.669 0.387 0.820
Th has 7 or 8 O at 2.25–2.72 Å; Sc has 5 or 6 O at 2.04–2.31 Å; Pd has 4 O at 2.00–2.10 Å.
Volume 13.79 Å³/atom. Energy +14.2 meV/atom.
By those neighbours, the Th polyhedra share corners and edges with one another and form a three-dimensional network; the Sc polyhedra share corners with one another and form chains; the Pd polyhedra share corners with one another and form isolated groups. All the bonds between cations and anions together form a three-dimensional network.

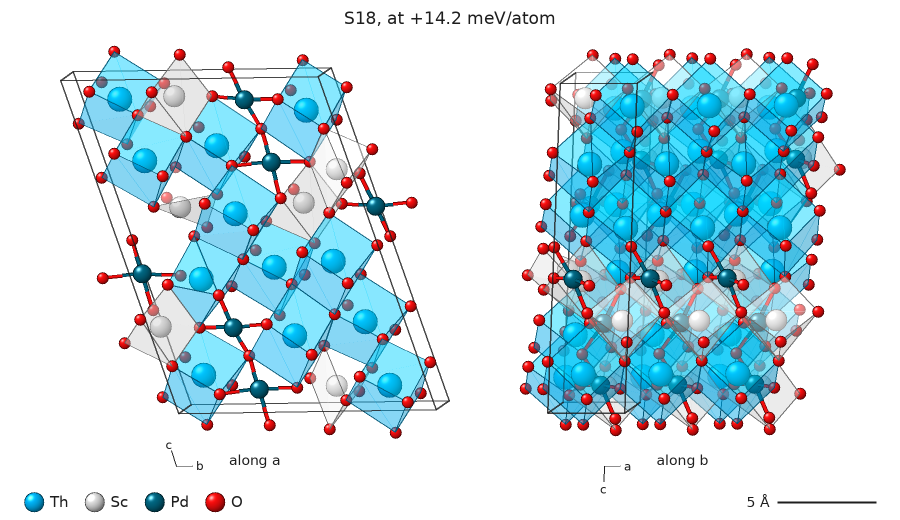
S18, at +14.2 meV/atom, seen along a (left) and along b (right), with its conventional cell outlined. Polyhedra are drawn round Th and Sc.

S19, with 42 atoms in the cell that was calculated:
P1; a 3.945, b 11.054, c 14.638, α 109.4, β 96.6, γ 93.0
Th 0.309 0.749 0.520
Th 0.717 0.942 0.371
Th 0.297 0.256 0.514
Th 0.448 0.897 0.811
Th 0.861 0.571 0.674
Th 0.885 0.071 0.658
Th 0.034 0.232 0.942
Th 0.663 0.544 0.069
Sc 0.142 0.112 0.243
Sc 0.200 0.394 0.220
Sc 0.502 0.364 0.784
Sc 0.554 0.862 0.117
Pd 0.967 0.463 0.427
Pd 0.098 0.701 0.910
Pd 0.276 0.034 0.039
Pd 0.941 0.653 0.286
O 0.350 0.437 0.666
O 0.376 0.696 0.668
O 0.215 0.817 0.373
O 0.067 0.937 0.118
O 0.376 0.943 0.663
O 0.147 0.305 0.332
O 0.799 0.127 0.513
O 0.222 0.067 0.374
O 0.802 0.626 0.522
O 0.803 0.877 0.517
O 0.640 0.033 0.242
O 0.798 0.375 0.517
O 0.932 0.774 0.805
O 0.161 0.205 0.133
O 0.701 0.471 0.208
O 0.951 0.026 0.808
O 0.398 0.192 0.655
O 0.704 0.755 0.204
O 0.828 0.530 0.824
O 0.143 0.428 0.076
O 0.551 0.358 0.931
O 0.437 0.863 0.968
O 0.517 0.114 0.952
O 0.973 0.272 0.793
O 0.233 0.659 0.035
O 0.216 0.562 0.359
Th has 7 or 8 O at 2.28–2.71 Å; Sc has 6 O at 2.04–2.37 Å; Pd has 4 O at 1.97–2.08 Å.
Volume 14.18 Å³/atom. Energy +14.3 meV/atom.
By those neighbours, the Th polyhedra share corners and edges with one another and form a three-dimensional network; the Sc polyhedra share corners and edges with one another and form chains; the Pd polyhedra share corners with one another and form isolated groups. All the bonds between cations and anions together form a three-dimensional network.

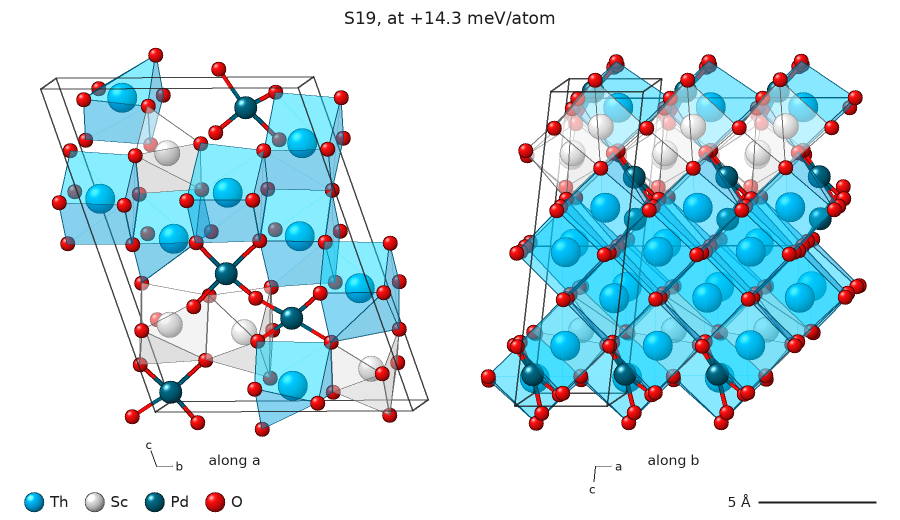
S19, at +14.3 meV/atom, seen along a (left) and along b (right), with its conventional cell outlined. Polyhedra are drawn round Th and Sc.

S20, with 42 atoms in the cell that was calculated:
P1; a 3.912, b 12.121, c 12.394, α 86.9, β 82.5, γ 81.3
Th 0.002 0.995 0.998
Th 0.318 0.266 0.100
Th 0.387 0.968 0.268
Th 0.677 0.236 0.378
Th 0.608 0.022 0.730
Th 0.980 0.496 0.496
Th 0.288 0.756 0.617
Th 0.687 0.725 0.894
Sc 0.993 0.260 0.836
Sc 0.670 0.497 0.218
Sc 0.023 0.731 0.158
Sc 0.394 0.492 0.775
Pd 0.007 0.495 0.997
Pd 0.800 0.261 0.623
Pd 0.655 0.726 0.373
Pd 0.003 0.997 0.497
O 0.815 0.036 0.354
O 0.520 0.219 0.764
O 0.712 0.623 0.082
O 0.549 0.444 0.389
O 0.745 0.320 0.201
O 0.950 0.910 0.173
O 0.267 0.181 0.281
O 0.092 0.301 0.480
O 0.299 0.368 0.911
O 0.888 0.207 0.002
O 0.208 0.459 0.141
O 0.425 0.060 0.092
O 0.971 0.600 0.297
O 0.804 0.534 0.856
O 0.483 0.769 0.229
O 0.664 0.128 0.554
O 0.581 0.931 0.905
O 0.721 0.812 0.714
O 0.891 0.390 0.707
O 0.267 0.670 0.793
O 0.121 0.784 0.994
O 0.370 0.865 0.445
O 0.859 0.690 0.518
O 0.180 0.957 0.641
O 0.396 0.544 0.604
O 0.056 0.080 0.824
Th has 7 or 8 O at 2.31–2.71 Å; Sc has 6 O at 2.10–2.39 Å; Pd has 4 O at 2.01–2.06 Å.
Volume 13.70 Å³/atom. Energy +14.5 meV/atom.
By those neighbours, the Th polyhedra share corners and edges with one another and form a three-dimensional network; the Sc polyhedra share corners and edges with one another and form chains; the Pd polyhedra share corners with one another and form isolated groups. All the bonds between cations and anions together form a three-dimensional network.

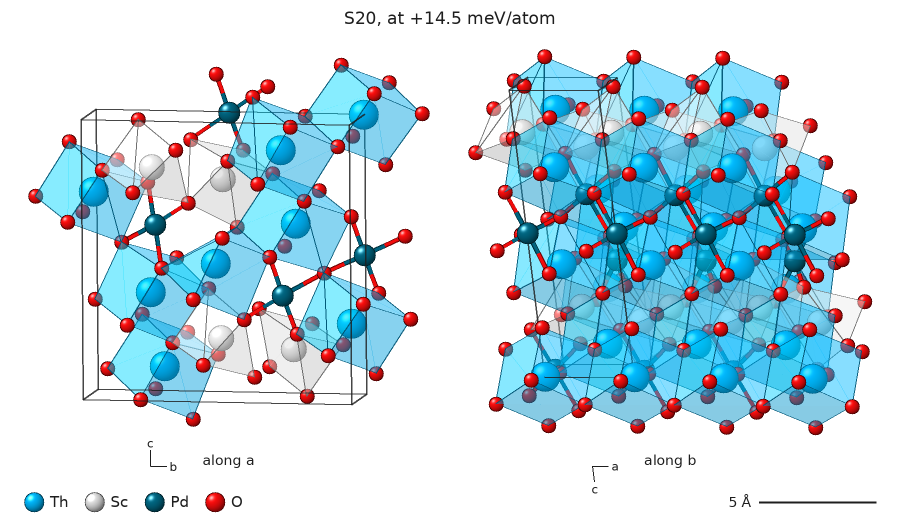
S20, at +14.5 meV/atom, seen along a (left) and along b (right), with its conventional cell outlined. Polyhedra are drawn round Th and Sc.

S21, with 42 atoms in the cell that was calculated:
P1; a 7.738, b 8.527, c 8.979, α 89.2, β 76.7, γ 89.9
Th 0.608 0.821 0.810
Th 0.773 0.676 0.180
Th 0.585 0.362 0.935
Th 0.921 0.520 0.553
Th 0.272 0.670 0.175
Th 0.082 0.363 0.931
Th 0.422 0.525 0.555
Th 0.238 0.222 0.310
Sc 0.880 0.116 0.654
Sc 0.747 0.256 0.293
Sc 0.102 0.790 0.824
Sc 0.364 0.115 0.655
Pd 0.556 0.882 0.457
Pd 0.690 0.021 0.071
Pd 0.065 0.885 0.449
Pd 0.159 0.018 0.051
O 0.628 0.029 0.606
O 0.838 0.839 0.963
O 0.738 0.967 0.277
O 0.793 0.413 0.087
O 0.712 0.485 0.391
O 0.654 0.090 0.865
O 0.912 0.261 0.463
O 0.539 0.201 0.167
O 0.918 0.830 0.662
O 0.638 0.564 0.709
O 0.476 0.708 0.333
O 0.879 0.329 0.764
O 0.557 0.631 0.021
O 0.153 0.074 0.545
O 0.312 0.842 0.952
O 0.228 0.948 0.247
O 0.298 0.404 0.086
O 0.210 0.480 0.400
O 0.128 0.075 0.838
O 0.443 0.264 0.468
O 0.014 0.203 0.157
O 0.383 0.803 0.655
O 0.129 0.565 0.717
O 0.979 0.703 0.342
O 0.375 0.326 0.771
O 0.062 0.625 0.022
Th has 7 or 8 O at 2.34–2.63 Å; Sc has 5 to 7 O at 2.06–2.51 Å; Pd has 4 O at 2.00–2.06 Å.
Volume 13.73 Å³/atom. Energy +14.6 meV/atom.

S22, with 42 atoms in the cell that was calculated:
P1; a 3.951, b 11.091, c 13.931, α 94.1, β 97.4, γ 90.4
Th 0.469 0.626 0.359
Th 0.033 0.395 0.518
Th 0.465 0.132 0.370
Th 0.035 0.911 0.519
Th 0.164 0.916 0.804
Th 0.615 0.171 0.673
Th 0.581 0.658 0.651
Th 0.684 0.651 0.931
Sc 0.882 0.916 0.228
Sc 0.259 0.436 0.054
Sc 0.089 0.432 0.783
Sc 0.332 0.116 0.108
Pd 0.951 0.166 0.902
Pd 0.981 0.899 0.027
Pd 0.123 0.372 0.287
Pd 0.946 0.638 0.168
O 0.120 0.296 0.666
O 0.107 0.039 0.662
O 0.970 0.253 0.378
O 0.835 0.041 0.114
O 0.083 0.788 0.650
O 0.981 0.745 0.299
O 0.537 0.027 0.520
O 0.960 0.004 0.373
O 0.522 0.526 0.507
O 0.541 0.275 0.522
O 0.394 0.980 0.237
O 0.523 0.775 0.489
O 0.672 0.042 0.804
O 0.728 0.781 0.104
O 0.279 0.501 0.208
O 0.639 0.789 0.795
O 0.075 0.538 0.653
O 0.350 0.232 0.225
O 0.755 0.300 0.817
O 0.765 0.513 0.057
O 0.196 0.521 0.924
O 0.208 0.025 0.962
O 0.183 0.773 0.935
O 0.636 0.536 0.784
O 0.218 0.263 0.020
O 0.957 0.514 0.371
Th has 7 or 8 O at 2.29–2.70 Å; Sc has 5 or 6 O at 1.94–2.44 Å (uncounted ones from 2.41); Pd has 4 O at 1.99–2.10 Å.
Volume 14.38 Å³/atom. Energy +14.9 meV/atom.

The lowest state's formation energy from the elements is -3.067 eV per atom. It lies at +97.1 meV/atom against the lowest mixture of the competing phases that were tried. At 0 K in this potential, Th4Sc2Pd2O13 is unstable against decomposition into Sc2O3, ThO2, ScPd6O8 and Pd. In this potential, at 100, 200, 300, 450, 600, 750 and 900 K Th4Sc2Pd2O13 is unstable, and would split into Pd, Sc2O3, ScPd6O8 and ThO2.
